# Inelastic neutron scattering: Mg5Zn4O2F14, polymorph F3

The nominal charges in Mg5Zn4O2F14 are Mg +2, Zn +2, O -2 and F -1.

The phonons here are calculated in the learned interatomic potential that was used for the structure search.

A neutron that creates a phonon loses that phonon's energy, so the scattering at each momentum transfer Q maps the spectrum. For one mode of angular frequency ω and eigenvector e, the strength is |Σ b·exp(−Q·U·Q/2)·(Q·e)/√m|²·(n + 1)·ħ/(2ω). Σ runs over the primitive cell's N atoms, b is the natural element's coherent scattering length in pymatgen's table, U the atom's mean square displacement, m its mass and n the mode's occupation. The dynamical matrix is taken at Q with the atoms' positions in its phases, so e already holds the phase factor through which the atoms interfere. S(Q, E) is the sum of the strengths in an energy bin, averaged over the directions of Q, and divided by N and by the bin's width. Modes under 0.1 THz are left out.

Polymorph F3's values are those of ordering F3-1 (P1, 50 atoms) alone. It stands for 98% of the weight at 300 K, which is its own and that of any other orderings that weren't calculated and are assigned to it. It is periodic, so disorder among the sites isn't included.

## Polymorph F3

The phonons are the learned potential's, from a supercell of 3400 atoms. In each of 40 shells of Q, 0.25 1/Å thick, 100 vectors were drawn at random. The table gives S(Q, E) in thousandths of fm² per meV and atom, averaged over ranges of Q in 1/Å. Empty rows are skipped. Below the optical modes the scattering comes from few of the vectors, and is the least sure. Warming fills the low modes, but its thermal factor also weakens every one-phonon line, so the warm spectrum can lie under the cold one at high energies.

| Energy (meV) | 20 K, Q 0 to 2 | 20 K, Q 2 to 4 | 20 K, Q 4 to 6 | 20 K, Q 6 to 8 | 20 K, Q 8 to 10 | 300 K, Q 2 to 10 |
| --- | --- | --- | --- | --- | --- | --- |
| 0.0 to 2.1 | 0.1 | 1.4 | 1.1 | 5.2 | 1.7 | 19.0 |
| 2.1 to 4.1 | 0.1 | 3.8 | 6.9 | 14.1 | 7.5 | 46.4 |
| 4.1 to 6.2 | 0.2 | 4.8 | 11.2 | 22.2 | 30.7 | 68.9 |
| 6.2 to 8.2 | 0.3 | 9.3 | 19.9 | 29.2 | 49.5 | 82.2 |
| 8.2 to 10.3 | 0.6 | 12.5 | 32.2 | 68.5 | 83.6 | 120.9 |
| 10.3 to 12.4 | 0.7 | 16.8 | 41.5 | 84.5 | 104.0 | 129.4 |
| 12.4 to 14.4 | 0.9 | 17.8 | 42.9 | 91.2 | 115.5 | 122.3 |
| 14.4 to 16.5 | 1.1 | 21.6 | 52.4 | 112.5 | 138.6 | 133.7 |
| 16.5 to 18.5 | 1.4 | 26.1 | 67.5 | 133.2 | 170.5 | 149.1 |
| 18.5 to 20.6 | 2.0 | 28.8 | 71.7 | 149.0 | 185.5 | 151.0 |
| 20.6 to 22.7 | 1.8 | 21.8 | 57.3 | 110.8 | 149.1 | 109.1 |
| 22.7 to 24.7 | 1.9 | 23.4 | 57.6 | 110.6 | 152.3 | 103.5 |
| 24.7 to 26.8 | 2.1 | 20.8 | 49.5 | 102.9 | 139.1 | 90.2 |
| 26.8 to 28.9 | 2.0 | 17.2 | 43.4 | 85.9 | 117.8 | 74.2 |
| 28.9 to 30.9 | 2.0 | 18.0 | 40.9 | 83.5 | 118.8 | 70.7 |
| 30.9 to 33.0 | 2.2 | 16.4 | 39.3 | 82.4 | 113.3 | 66.4 |
| 33.0 to 35.0 | 1.7 | 11.2 | 27.0 | 53.4 | 74.3 | 42.5 |
| 35.0 to 37.1 | 1.2 | 12.7 | 28.4 | 58.0 | 85.5 | 46.7 |
| 37.1 to 39.2 | 1.2 | 12.9 | 31.9 | 64.7 | 87.3 | 49.4 |
| 39.2 to 41.2 | 1.3 | 11.9 | 28.6 | 52.3 | 76.9 | 41.6 |
| 41.2 to 43.3 | 1.5 | 10.3 | 26.2 | 43.9 | 67.7 | 35.5 |
| 43.3 to 45.3 | 1.8 | 8.7 | 24.4 | 39.6 | 65.3 | 32.5 |
| 45.3 to 47.4 | 2.0 | 8.1 | 22.9 | 35.4 | 63.2 | 30.2 |
| 47.4 to 49.5 | 1.3 | 7.0 | 18.8 | 32.9 | 49.9 | 25.0 |
| 49.5 to 51.5 | 1.3 | 9.3 | 25.2 | 40.2 | 63.3 | 31.6 |
| 51.5 to 53.6 | 1.5 | 9.6 | 26.7 | 38.6 | 65.0 | 31.6 |
| 53.6 to 55.6 | 1.2 | 8.1 | 20.9 | 33.7 | 56.5 | 26.6 |
| 55.6 to 57.7 | 1.5 | 7.8 | 19.9 | 33.6 | 52.7 | 25.2 |
| 57.7 to 59.8 | 1.3 | 6.1 | 16.9 | 26.5 | 43.2 | 20.4 |
| 59.8 to 61.8 | 1.3 | 4.5 | 13.4 | 20.2 | 36.7 | 16.2 |
| 61.8 to 63.9 | 2.1 | 6.2 | 19.1 | 29.4 | 55.4 | 23.8 |
| 63.9 to 66.0 | 2.0 | 7.2 | 20.2 | 32.4 | 57.1 | 25.1 |
| 66.0 to 68.0 | 1.0 | 3.7 | 11.0 | 15.5 | 27.2 | 12.3 |
| 68.0 to 70.1 | 0.9 | 3.8 | 11.0 | 18.6 | 28.2 | 13.1 |
| 70.1 to 72.1 | 0.7 | 3.3 | 8.3 | 14.5 | 23.0 | 10.4 |
| 72.1 to 74.2 | 0.4 | 2.3 | 5.4 | 9.1 | 15.0 | 6.7 |
| 74.2 to 76.3 | 0.3 | 1.4 | 3.9 | 6.8 | 10.8 | 4.8 |
| 76.3 to 78.3 | 0.6 | 2.8 | 7.6 | 11.6 | 18.6 | 8.5 |
| 78.3 to 80.4 | 0.1 | 0.4 | 1.5 | 2.3 | 4.0 | 1.7 |

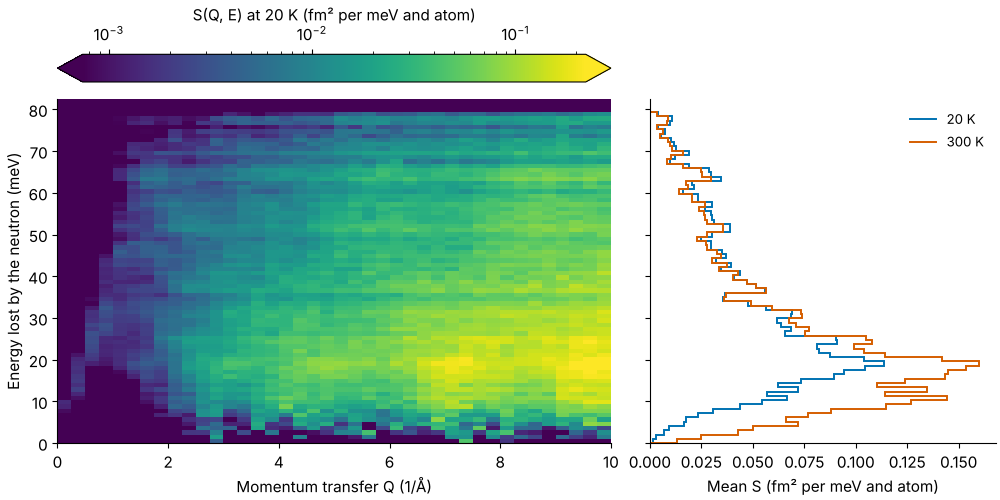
The coherent one-phonon scattering by a powder of F3 at 20 K (left, on a logarithmic scale), and its mean over Q from 2 to 10 1/Å at two temperatures (right). The speckle comes from sampling 100 vectors in each shell of Q.

These are the peaks of the mean spectrum at 20 K. A peak is a bin, 1.03 meV wide, that stands over three combined standard errors above the dip between it and any higher one. The search starts after the first bin that lies wholly above 0.1 THz, and at most the ten highest are listed.

| Energy (meV) | THz | S (fm² per meV and atom) | Standard error of S over ten batches of directions |
| --- | --- | --- | --- |
| 10.8 | 2.62 | 0.0665 | ±0.0021 |
| 19.1 | 4.61 | 0.1135 | ±0.0022 |
| 24.2 | 5.86 | 0.0908 | ±0.0020 |
| 31.4 | 7.60 | 0.0692 | ±0.0018 |
| 36.6 | 8.85 | 0.0561 | ±0.0015 |
| 42.8 | 10.34 | 0.0393 | ±0.0010 |
| 44.8 | 10.84 | 0.0370 | ±0.0009 |
| 51.0 | 12.33 | 0.0389 | ±0.0008 |
| 57.2 | 13.83 | 0.0304 | ±0.0008 |
| 63.4 | 15.32 | 0.0346 | ±0.0007 |

## Limits

The bars cover the sampling alone. Incoherent scattering, absorption, scattering by several phonons and the modes' widths are left out, as is which Q and E an instrument can reach. No separate long-range electric term is added to the phonons, so the splitting of longitudinal from transverse optical modes is missing at Γ and rough near it.
